# Band edges against the vacuum: Al5N3P2O12, polymorph S1

The nominal charges in Al5N3P2O12 are Al +3, N +5, P -3 and O -2.

## Set-up

The slabs are cut from polymorph S1, as DFT relaxed it. The slabs are those of the surface energies, with the same indices.

A crystal's levels have no zero of their own, so a slab ties them to the vacuum. A thin slab's own levels are moved by its faces and by confinement, so the crystal's edges are carried into it instead, by the potential at the cores of the atoms in its middle. The ionisation energy runs from the valence top to the vacuum, and the electron affinity from the conduction bottom. Both depend on the face, through its dipole.

## The crystal

In r²SCAN+rVV10 on a 4×3×3 mesh, VASP printed the potential at each atom's core, and the levels at the k-points of the two edges:

```
 average (electrostatic) potential at core
       1-125.6879       2-124.5383       3-124.7977       4-124.7946       5-124.5769
       6-125.6016       7-120.7119       8-120.4085       9-120.8317      10-121.3201
      11-120.7139      12-120.6471      13-120.2981      14-121.1036      15-120.2756
      16-120.9872      17-119.9274      18-120.7779      19-119.9286      20-120.6821
      21-120.3909      22-120.1659      23-119.8378      24-120.3677      25-120.8160
      26-120.3908      27-120.5118      28-120.5179      29-118.9099      30-120.5570
      31 -78.5277      32 -78.6221      33 -78.7287      34 -78.4363      35 -78.2396
      36 -78.5333      37 -78.4478      38 -79.0200      39 -78.8712      40 -78.3270
      41-134.7725      42-136.1952      43-136.1125      44-136.4120

 k-point    18 :       0.5000   -0.3333    0.3333
  band No.  band energies     occupation 
    110       1.6313      2.00000
    111       1.7126      2.00000
    112       2.8355      2.00000
    113       6.4165      0.00000
    114       6.7465      0.00000
    115       7.1818      0.00000

 k-point     4 :       0.0000    0.3333    0.0000
  band No.  band energies     occupation 
    110       1.6540      2.00000
    111       1.7323      2.00000
    112       2.7930      2.00000
    113       6.3975      0.00000
    114       6.7636      0.00000
    115       7.1546      0.00000
```

The highest filled level is 2.836 eV and the lowest empty one 6.397, on the crystal's own zero. The band structure of this state, which has more k-points and is given with its DFT results, found its top 0.000 eV above the mesh's, so at 2.836 eV, and a gap of 3.562.

## The (001) face

The slab has 88 atoms in 2 repeats of the crystal, and as cut is 17.6 Å thick. No thicker one was run in DFT.

This is VASP's electrostatic energy of an electron, averaged over planes, on the slab's own zero. Each pair is a height above the slab's middle in Å and the energy in eV.

```
−15.28 6.249; −14.78 6.249; −14.28 6.249; −13.78 6.248; −13.28 6.248; −12.78 6.247; −12.28 6.247; −11.78 6.246; −11.28 6.243; −10.78 6.232; −10.28 6.162; −9.78 5.704; −9.28 2.887; −8.78 1.449; −8.28 1.060; −7.78 −3.699; −7.28 −3.754; −6.78 −5.458; −6.28 −5.789; −5.78 −5.762; −5.28 −4.862; −4.78 −3.665; −4.28 −7.961; −3.78 −5.438; −3.28 −4.408; −2.78 −5.568; −2.28 −6.821; −1.78 −9.015; −1.28 −7.544; −0.78 −1.080; −0.28 0.603; 0.22 −1.157; 0.72 −3.033; 1.22 −6.417; 1.72 −5.986; 2.22 −4.317; 2.72 −5.689; 3.22 −3.357; 3.72 −2.157; 4.22 −6.548; 4.72 −8.563; 5.22 −5.197; 5.72 −6.314; 6.22 −6.498; 6.72 −10.570; 7.22 −9.154; 7.72 −3.593; 8.22 2.372; 8.72 3.557; 9.22 5.185; 9.72 5.803; 10.22 5.892; 10.72 5.907; 11.22 5.910; 11.72 5.911; 12.22 5.911; 12.72 5.911; 13.22 5.911; 13.72 5.911; 14.22 5.911; 14.72 5.911; 15.22 5.911
```

The vacuum level, read 1.5 Å from the cell's edge, is 6.249 eV below the slab and 5.911 above it. It changes by 0.001 eV over the next 0.7 Å inward.

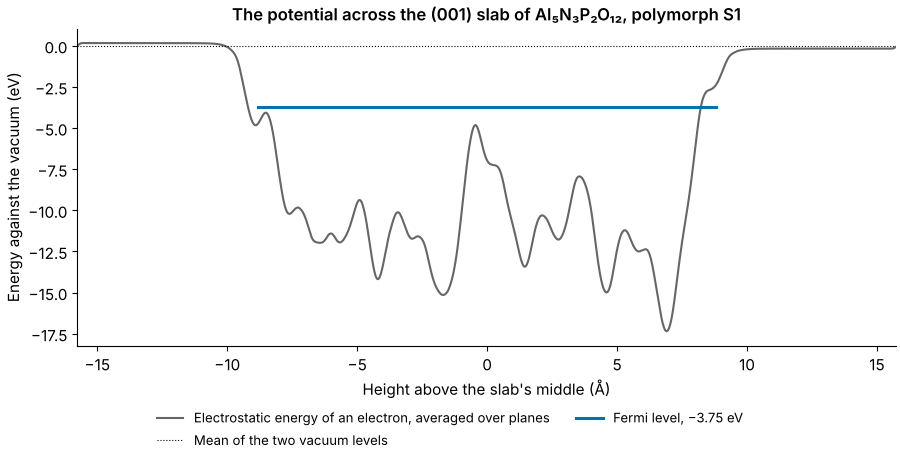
The potential across the (001) slab in r²SCAN+rVV10, with its Fermi level. The step at the cell's edge is the dipole correction.

```
 E-fermi :   2.3344     XC(G=0):  -5.7206     alpha+bet : -6.1019
```

The slab's Fermi level is 2.334 eV, so its work function is 3.91 and 3.58 eV below and above. The crystal has a gap and this slab has none, so the face's own states hold the Fermi level, and it gives no band edges.

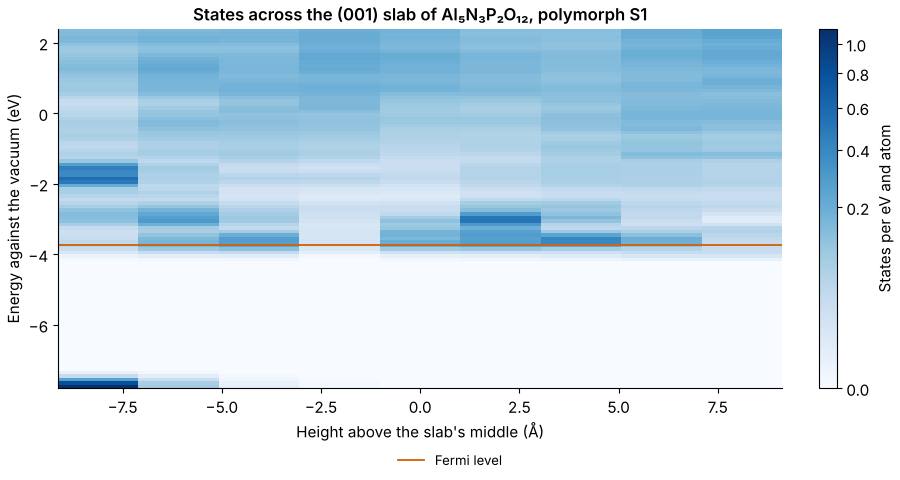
The density of states in slices across the (001) slab in r²SCAN+rVV10, counting only what lies within the atoms' spheres, with each atom shared between its two nearest slices. It comes from a 2×2×1 mesh with each level broadened by a Gaussian of 0.1 eV, so edges are blurred and a wide band can show false dips. The colour scale is stretched at its low end, so that faint states show.

## Limits

The faces are clean and in vacuum. Water, adsorbates or another termination add dipoles, which would move these levels. Spin–orbit coupling is left out, and would move an edge that lies on a heavy element. (001) gives no band edges, since its slab has no gap, so the face's own states set the potential inside it.
